# Absorption with the atoms in motion: Ti2Sn3S7O28, polymorph F1

The nominal charges in Ti2Sn3S7O28 are Ti +4, Sn +2, S +6 and O -2.

## Absorption with the atoms in motion, of Ti2Sn3S7O28 in polymorph F1

Structure: F1-1 (P1), 40 atoms, which stands for 59% of the polymorph's weight at 300 K; these results are for that ordering alone

Displacing a supercell's atoms lets light drive transitions that the static crystal forbids, by momentum or by symmetry, and it shifts and smears the allowed ones. So the independent-particle spectrum of the main supercell of 160 atoms, from the calculation of the gap against temperature, is compared at rest and as displaced for 300 K. Each is VASP's, in r²SCAN+rVV10 at the held density, on a 3×3×2 mesh of 9 distinct wave vectors, with Gaussians of 0.1 eV. It is used up to 6.26 eV, within which the empty bands cover every transition. The density comes from one wave vector and the mesh need not have the crystal's symmetry, so directions that should be alike can differ a little.

### At rest

The least gap on the mesh is 2.2645 eV. VASP printed these diagonal components:

```
  frequency dependent IMAGINARY DIELECTRIC FUNCTION (independent particle, no local field effects) density-density
     E(ev)      X         Y         Z
    0.500000    0.000000    0.000000    0.000000
    0.600000    0.000000    0.000000    0.000000
    0.700000    0.000000    0.000000    0.000000
    0.800000    0.000000    0.000000    0.000000
    0.900000    0.000000    0.000000    0.000000
    1.000000    0.000000    0.000000    0.000000
    1.100000    0.000000    0.000000    0.000000
    1.200000    0.000000    0.000000    0.000000
    1.300000    0.000000    0.000000    0.000000
    1.400000    0.000000    0.000000    0.000000
    1.500000    0.000000    0.000000    0.000000
    1.600000    0.000000    0.000000    0.000000
    1.700000    0.000000    0.000000    0.000000
    1.800000    0.000000    0.000000    0.000000
    1.900000    0.000000    0.000000    0.000000
    2.000000    0.000020    0.000039    0.000002
    2.100000    0.001652    0.003405    0.000158
    2.200000    0.020470    0.046108    0.002597
    2.300000    0.040831    0.117522    0.009071
    2.400000    0.019407    0.112228    0.010126
    2.500000    0.010770    0.096281    0.011543
    2.600000    0.025737    0.101971    0.024476
    2.700000    0.126540    0.235328    0.091035
    2.800000    0.175861    0.281041    0.131546
    2.900000    0.091338    0.107894    0.064524
    3.000000    0.080626    0.071949    0.069344
    3.100000    0.098698    0.153917    0.226578
    3.200000    0.143106    0.207449    0.295736
    3.300000    0.182841    0.134424    0.360020
    3.400000    0.241732    0.059218    0.434565
    3.500000    0.467538    0.055168    0.373923
    3.600000    0.571516    0.145317    0.426666
    3.700000    0.658334    0.479790    0.626987
    3.800000    1.160308    1.180881    1.070103
    3.900000    1.537285    1.669713    1.612853
    4.000000    1.937244    1.795873    1.742215
    4.100000    2.094929    2.177355    1.591249
    4.200000    1.509760    1.791636    1.326277
    4.300000    0.995613    1.264732    1.040237
    4.400000    0.898858    1.379294    1.041404
    4.500000    1.077031    1.841754    1.558331
    4.600000    1.197213    1.907734    1.922231
    4.700000    1.360857    1.461508    1.571826
    4.800000    1.555094    1.052029    1.572689
    4.900000    1.741202    1.742600    1.882089
    5.000000    1.670373    2.170906    2.353694
    5.100000    1.518794    1.760168    2.781412
    5.200000    1.685010    1.685604    3.480070
    5.300000    3.193394    1.956813    4.425289
    5.400000    4.596465    2.040658    4.465874
    5.500000    3.485057    1.939866    3.387670
    5.600000    2.227902    1.551423    2.098190
    5.700000    1.798102    1.423486    1.660951
    5.800000    1.748402    1.408930    1.593451
    5.900000    2.118354    1.661399    1.600033
    6.000000    3.803269    2.296112    2.102244
    6.100000    4.558296    2.312426    2.796472
    6.200000    3.919251    2.318567    3.284212
```

### At 300 K, pattern 2, forward

The least gap on the mesh is 1.6934 eV. VASP printed these diagonal components:

```
  frequency dependent IMAGINARY DIELECTRIC FUNCTION (independent particle, no local field effects) density-density
     E(ev)      X         Y         Z
    0.500000    0.000000    0.000000    0.000000
    0.600000    0.000000    0.000000    0.000000
    0.700000    0.000000    0.000000    0.000000
    0.800000    0.000000    0.000000    0.000000
    0.900000    0.000000    0.000000    0.000000
    1.000000    0.000000    0.000000    0.000000
    1.100000    0.000000    0.000000    0.000000
    1.200000    0.000000    0.000000    0.000000
    1.300000    0.000000    0.000000    0.000000
    1.400000    0.000001    0.000004    0.000003
    1.500000    0.000113    0.000534    0.000408
    1.600000    0.002781    0.010590    0.009394
    1.700000    0.030703    0.035046    0.077611
    1.800000    0.149221    0.053917    0.346720
    1.900000    0.139137    0.045127    0.367715
    2.000000    0.051839    0.029144    0.172719
    2.100000    0.044832    0.035713    0.129918
    2.200000    0.035166    0.029723    0.039889
    2.300000    0.033230    0.033772    0.033035
    2.400000    0.043129    0.033100    0.092486
    2.500000    0.067805    0.081576    0.119572
    2.600000    0.117158    0.131735    0.149440
    2.700000    0.158139    0.158134    0.212991
    2.800000    0.155003    0.189184    0.212892
    2.900000    0.215139    0.197657    0.167414
    3.000000    0.247361    0.205355    0.172901
    3.100000    0.264496    0.201741    0.200727
    3.200000    0.348649    0.223226    0.283418
    3.300000    0.355123    0.256534    0.419910
    3.400000    0.438212    0.324751    0.572938
    3.500000    0.545436    0.387056    0.656182
    3.600000    0.777245    0.460687    0.686730
    3.700000    1.145998    0.586136    0.889484
    3.800000    1.480336    0.860337    1.207848
    3.900000    1.559144    1.152283    1.313607
    4.000000    1.259825    1.377466    1.157767
    4.100000    1.305501    1.522939    1.206523
    4.200000    1.773109    1.522154    1.492061
    4.300000    2.052800    1.487699    1.496871
    4.400000    1.871720    1.414660    1.468687
    4.500000    1.722279    1.342214    1.420412
    4.600000    1.558563    1.365120    1.313123
    4.700000    1.583114    1.539525    1.471063
    4.800000    1.880761    1.765899    1.869727
    4.900000    1.862011    1.838315    2.114748
    5.000000    1.972060    1.886034    2.301548
    5.100000    2.335141    2.132211    2.597238
    5.200000    2.917388    2.576458    3.123182
    5.300000    2.736225    2.220911    2.919352
    5.400000    2.630180    1.823117    2.841668
    5.500000    2.487067    1.799140    3.011498
    5.600000    2.108410    1.807970    2.699306
    5.700000    1.886970    1.754677    2.266247
    5.800000    1.900249    1.672989    2.192646
    5.900000    2.172709    1.712784    2.359702
    6.000000    3.018448    2.060143    2.691098
    6.100000    3.059404    2.177320    2.931003
    6.200000    3.011504    2.165840    2.960913
```

### At 300 K, pattern 2, reversed

The least gap on the mesh is 1.1394 eV. VASP printed these diagonal components:

```
  frequency dependent IMAGINARY DIELECTRIC FUNCTION (independent particle, no local field effects) density-density
     E(ev)      X         Y         Z
    0.500000    0.000000    0.000000    0.000000
    0.600000    0.000000    0.000000    0.000000
    0.700000    0.000000    0.000000    0.000000
    0.800000    0.000000    0.000000    0.000000
    0.900000    0.000001    0.000001    0.000037
    1.000000    0.000040    0.000069    0.002156
    1.100000    0.000715    0.000749    0.025608
    1.200000    0.004181    0.002676    0.099804
    1.300000    0.007334    0.003612    0.135270
    1.400000    0.006385    0.002758    0.052264
    1.500000    0.007440    0.003941    0.032776
    1.600000    0.005505    0.003300    0.025463
    1.700000    0.016221    0.005811    0.041941
    1.800000    0.038649    0.034877    0.076739
    1.900000    0.068678    0.108663    0.242785
    2.000000    0.061626    0.113923    0.227063
    2.100000    0.051374    0.141023    0.081740
    2.200000    0.070837    0.253043    0.067126
    2.300000    0.117356    0.292614    0.080522
    2.400000    0.233524    0.333458    0.166988
    2.500000    0.227877    0.360947    0.176720
    2.600000    0.209648    0.354345    0.182211
    2.700000    0.254200    0.281134    0.268665
    2.800000    0.177305    0.174963    0.261540
    2.900000    0.196298    0.184539    0.299448
    3.000000    0.391410    0.355791    0.397944
    3.100000    0.483801    0.408484    0.602122
    3.200000    0.528715    0.455348    0.546775
    3.300000    0.558282    0.507041    0.447928
    3.400000    0.671982    0.610016    0.532900
    3.500000    0.868160    0.879989    0.783287
    3.600000    1.145772    1.450120    1.337629
    3.700000    1.221090    1.609581    1.535588
    3.800000    1.096383    1.433198    1.377644
    3.900000    1.189948    1.612475    1.548523
    4.000000    1.260012    1.678338    1.703345
    4.100000    1.156280    1.381485    1.601970
    4.200000    1.294869    1.321886    1.592988
    4.300000    1.489344    1.406019    1.665649
    4.400000    1.541675    1.602685    1.819971
    4.500000    1.429038    1.706440    1.872533
    4.600000    1.529133    1.714874    1.998010
    4.700000    1.598766    1.863170    2.593648
    4.800000    1.716987    2.029319    3.052521
    4.900000    1.989409    1.910182    2.905311
    5.000000    2.434007    2.010302    2.818265
    5.100000    2.498571    1.886900    2.781197
    5.200000    2.361981    1.705809    2.925765
    5.300000    2.597642    1.756386    3.116177
    5.400000    2.804273    1.779785    2.833906
    5.500000    2.791559    1.732281    2.549248
    5.600000    3.195613    1.823525    2.454430
    5.700000    3.405369    1.990415    2.293233
    5.800000    3.090065    2.022032    2.245987
    5.900000    2.266271    2.073400    2.236124
    6.000000    2.040094    2.227840    2.391166
    6.100000    2.133520    2.574879    2.888666
    6.200000    2.103809    2.656671    2.842613
```

### The onset and the weight

VASP's data file has the same curves more finely. Averaged over the three directions, over steps of 0.02 eV, and over each pair of arrangements, they are:

```
E (eV), at rest, pattern 2
0.96 0.0000 0.0001
0.98 0.0000 0.0002
1.00 0.0000 0.0004
1.02 0.0000 0.0007
1.04 0.0000 0.0012
1.06 0.0000 0.0020
1.08 0.0000 0.0031
1.10 0.0000 0.0045
1.12 0.0000 0.0064
1.14 0.0000 0.0087
1.16 0.0000 0.0115
1.18 0.0000 0.0145
1.20 0.0000 0.0178
1.22 0.0000 0.0209
1.24 0.0000 0.0234
1.26 0.0000 0.0250
1.28 0.0000 0.0254
1.30 0.0000 0.0243
1.32 0.0000 0.0220
1.34 0.0000 0.0189
1.36 0.0000 0.0155
1.38 0.0000 0.0126
1.40 0.0000 0.0103
1.42 0.0000 0.0088
1.44 0.0000 0.0081
1.46 0.0000 0.0078
1.48 0.0000 0.0076
1.50 0.0000 0.0075
1.52 0.0000 0.0074
1.54 0.0000 0.0074
1.56 0.0000 0.0076
1.58 0.0000 0.0082
1.60 0.0000 0.0096
1.62 0.0000 0.0118
1.64 0.0000 0.0150
1.66 0.0000 0.0197
1.68 0.0000 0.0261
1.70 0.0000 0.0347
1.72 0.0000 0.0461
1.74 0.0000 0.0605
1.76 0.0000 0.0778
1.78 0.0000 0.0970
1.80 0.0000 0.1166
1.82 0.0000 0.1346
1.84 0.0000 0.1491
1.86 0.0000 0.1587
1.88 0.0000 0.1629
1.90 0.0000 0.1617
1.92 0.0000 0.1558
1.94 0.0000 0.1463
1.96 0.0000 0.1343
1.98 0.0000 0.1216
2.00 0.0000 0.1095
2.02 0.0001 0.0993
2.04 0.0002 0.0916
2.06 0.0004 0.0862
2.08 0.0009 0.0828
2.10 0.0018 0.0808
2.12 0.0034 0.0798
2.14 0.0062 0.0795
2.16 0.0103 0.0800
2.18 0.0160 0.0811
2.20 0.0231 0.0826
2.22 0.0312 0.0846
2.24 0.0395 0.0868
2.26 0.0468 0.0896
2.28 0.0524 0.0934
2.30 0.0557 0.0986
2.32 0.0566 0.1058
2.34 0.0555 0.1152
2.36 0.0532 0.1265
2.38 0.0503 0.1387
2.40 0.0473 0.1503
2.42 0.0445 0.1600
2.44 0.0422 0.1668
2.46 0.0406 0.1705
2.48 0.0397 0.1720
2.50 0.0396 0.1724
2.52 0.0401 0.1731
2.54 0.0411 0.1750
2.56 0.0428 0.1786
2.58 0.0457 0.1840
2.60 0.0510 0.1908
2.62 0.0602 0.1988
2.64 0.0749 0.2070
2.66 0.0958 0.2144
2.68 0.1220 0.2198
2.70 0.1509 0.2220
2.72 0.1781 0.2205
2.74 0.1990 0.2158
2.76 0.2096 0.2089
2.78 0.2082 0.2016
2.80 0.1956 0.1953
2.82 0.1751 0.1914
2.84 0.1505 0.1907
2.86 0.1262 0.1936
2.88 0.1049 0.2002
2.90 0.0882 0.2103
2.92 0.0765 0.2237
2.94 0.0694 0.2398
2.96 0.0667 0.2578
2.98 0.0683 0.2766
3.00 0.0742 0.2951
3.02 0.0849 0.3121
3.04 0.0999 0.3271
3.06 0.1186 0.3399
3.08 0.1392 0.3507
3.10 0.1596 0.3602
3.12 0.1778 0.3688
3.14 0.1924 0.3769
3.16 0.2030 0.3846
3.18 0.2103 0.3916
3.20 0.2153 0.3976
3.22 0.2192 0.4025
3.24 0.2222 0.4065
3.26 0.2244 0.4106
3.28 0.2255 0.4161
3.30 0.2257 0.4244
3.32 0.2258 0.4367
3.34 0.2269 0.4534
3.36 0.2303 0.4743
3.38 0.2364 0.4986
3.40 0.2453 0.5252
3.42 0.2559 0.5532
3.44 0.2672 0.5825
3.46 0.2782 0.6135
3.48 0.2886 0.6477
3.50 0.2989 0.6871
3.52 0.3102 0.7334
3.54 0.3233 0.7872
3.56 0.3393 0.8476
3.58 0.3586 0.9119
3.60 0.3814 0.9760
3.62 0.4083 1.0351
3.64 0.4402 1.0849
3.66 0.4791 1.1228
3.68 0.5277 1.1486
3.70 0.5894 1.1643
3.72 0.6674 1.1741
3.74 0.7635 1.1831
3.76 0.8770 1.1958
3.78 1.0039 1.2156
3.80 1.1369 1.2430
3.82 1.2665 1.2764
3.84 1.3832 1.3120
3.86 1.4797 1.3459
3.88 1.5530 1.3743
3.90 1.6058 1.3955
3.92 1.6451 1.4091
3.94 1.6804 1.4160
3.96 1.7201 1.4173
3.98 1.7687 1.4137
4.00 1.8252 1.4059
4.02 1.8832 1.3946
4.04 1.9331 1.3816
4.06 1.9654 1.3696
4.08 1.9730 1.3623
4.10 1.9528 1.3631
4.12 1.9057 1.3744
4.14 1.8356 1.3965
4.16 1.7478 1.4272
4.18 1.6482 1.4630
4.20 1.5425 1.4993
4.22 1.4363 1.5320
4.24 1.3346 1.5586
4.26 1.2421 1.5780
4.28 1.1633 1.5911
4.30 1.1014 1.5996
4.32 1.0592 1.6056
4.34 1.0382 1.6105
4.36 1.0396 1.6149
4.38 1.0632 1.6184
4.40 1.1077 1.6197
4.42 1.1702 1.6178
4.44 1.2462 1.6124
4.46 1.3295 1.6036
4.48 1.4134 1.5930
4.50 1.4917 1.5823
4.52 1.5596 1.5732
4.54 1.6136 1.5673
4.56 1.6516 1.5658
4.58 1.6723 1.5698
4.60 1.6746 1.5803
4.62 1.6583 1.5989
4.64 1.6247 1.6271
4.66 1.5773 1.6662
4.68 1.5217 1.7161
4.70 1.4652 1.7752
4.72 1.4156 1.8400
4.74 1.3799 1.9053
4.76 1.3630 1.9654
4.78 1.3677 2.0152
4.80 1.3946 2.0517
4.82 1.4430 2.0746
4.84 1.5108 2.0864
4.86 1.5948 2.0917
4.88 1.6898 2.0959
4.90 1.7883 2.1038
4.92 1.8815 2.1187
4.94 1.9606 2.1414
4.96 2.0185 2.1708
4.98 2.0524 2.2038
5.00 2.0639 2.2368
5.02 2.0587 2.2671
5.04 2.0446 2.2935
5.06 2.0295 2.3174
5.08 2.0200 2.3422
5.10 2.0210 2.3724
5.12 2.0355 2.4112
5.14 2.0660 2.4585
5.16 2.1153 2.5108
5.18 2.1870 2.5608
5.20 2.2855 2.6007
5.22 2.4148 2.6240
5.24 2.5763 2.6282
5.26 2.7670 2.6150
5.28 2.9771 2.5894
5.30 3.1908 2.5578
5.32 3.3883 2.5263
5.34 3.5497 2.4991
5.36 3.6596 2.4782
5.38 3.7092 2.4632
5.40 3.6974 2.4522
5.42 3.6282 2.4426
5.44 3.5087 2.4323
5.46 3.3472 2.4204
5.48 3.1530 2.4076
5.50 2.9370 2.3952
5.52 2.7116 2.3844
5.54 2.4904 2.3755
5.56 2.2860 2.3675
5.58 2.1080 2.3589
5.60 1.9612 2.3480
5.62 1.8462 2.3340
5.64 1.7601 2.3172
5.66 1.6983 2.2992
5.68 1.6558 2.2818
5.70 1.6282 2.2663
5.72 1.6112 2.2526
5.74 1.6010 2.2396
5.76 1.5942 2.2251
5.78 1.5885 2.2077
5.80 1.5838 2.1872
5.82 1.5836 2.1653
5.84 1.5948 2.1451
5.86 1.6272 2.1311
5.88 1.6915 2.1274
5.90 1.7960 2.1379
5.92 1.9432 2.1646
5.94 2.1272 2.2078
5.96 2.3334 2.2655
5.98 2.5418 2.3332
6.00 2.7317 2.4046
6.02 2.8890 2.4730
6.04 3.0091 2.5322
6.06 3.0978 2.5782
6.08 3.1657 2.6094
6.10 3.2219 2.6268
6.12 3.2685 2.6330
6.14 3.2988 2.6321
6.16 3.2999 2.6280
6.18 3.2594 2.6244
6.20 3.1712 2.6238
6.22 3.0400 2.6274
6.24 2.8810 2.6345
```

Each is summed from zero, a row standing for 0.01 eV on either side, and the table gives the photon energy by which the area reaches each value. Areas are used since the mesh leaves spikes in the curve itself.

| Area under ε₂ from zero (eV) | Reached at rest by (eV) | At 300 K, pattern 2 (eV) | Shift (meV) |
| --- | --- | --- | --- |
| 0.01 | 2.389 | 1.729 | −660 |
| 0.03 | 2.712 | 1.895 | −817 |
| 0.1 | 3.203 | 2.503 | −700 |
| 0.3 | 3.765 | 3.261 | −504 |
| 1 | 4.189 | 3.995 | −194 |
| 3 | 5.336 | 5.127 | −209 |

The area in each window, in eV, shows how the motion changes the absorption there.

| Window (eV) | At rest | At 300 K |
| --- | --- | --- |
| 1.0 to 1.5 | 0.0000 | 0.0061 |
| 1.5 to 2.0 | 0.0000 | 0.0386 |
| 2.0 to 2.5 | 0.0148 | 0.0549 |
| 2.5 to 3.0 | 0.0540 | 0.1045 |
| 3.0 to 3.5 | 0.1032 | 0.2189 |
| 3.5 to 4.0 | 0.4754 | 0.5846 |
| 4.0 to 4.5 | 0.7358 | 0.7576 |
| 4.5 to 5.0 | 0.8131 | 0.9403 |
| 5.0 to 5.5 | 1.3786 | 1.2317 |
| 5.5 to 6.0 | 0.9640 | 1.1305 |

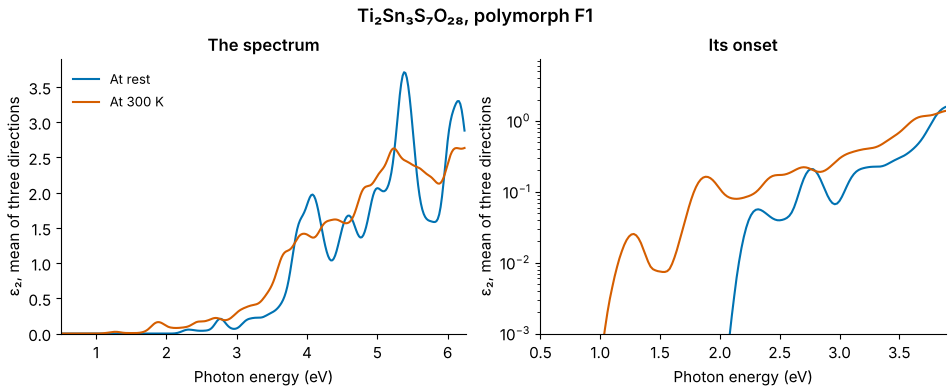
The imaginary part of the permittivity in a supercell of 160 atoms, at rest and displaced as at 300 K, on a linear and a logarithmic scale. Both curves have the same Gaussian smearing of 0.1 eV.

### Limits

The mesh's least gap at rest is 2.26 eV, against 2.26 eV at the wave vectors where the gap's shift is followed. A mesh this coarse can leave false peaks in either curve, and no finer one was tried.

The smallest areas can follow the smearing's tail and each arrangement's outermost levels, whose least gaps on the mesh are 1.69 and 1.14 eV. Those depend on the supercell's size, so these shifts aren't the gap's.

Electrons and holes don't interact, the gap is that of r²SCAN+rVV10, and spin–orbit coupling, thermal expansion and polar waves longer than the supercell are left out.

Only one pair of arrangements was calculated, so there are no error bars.

The displacements are those of PET-MAD's harmonic phonons, and DFT's restoring work on them is 1.23 times the harmonic one.

### Wall time and hardware

VASP, r²SCAN+rVV10, self-consistent density and optical spectrum of a supercell of 160 atoms: a median of 132 min of wall time each (129 to 133 over 3 runs, to the nearest minute), on 60 virtual x86-64 CPUs of shared hosts, with one rank on each or on every other one
